# Polymorphs under pressure: Al3Co2Cu9B2P2Cl36, polymorph F2

DFT here is VASP in r²SCAN+rVV10.

The nominal charges in Al3Co2Cu9B2P2Cl36 are Al +3, Co +3, Cu +1, B +3, P +3 and Cl -1.

## The polymorphs of Al3Co2Cu9B2P2Cl36 under pressure

Pressure favours the denser polymorph, since its free energy rises at a rate equal to its volume. All are counted from F2, which has the lowest free energy at 300 K among those calculated in DFT, though it need not have the lowest static energy. To first order, one that lies ΔF above it and differs in volume by ΔV overtakes it at P = −ΔF/ΔV, where one GPa times one Å³ is 6.2415 meV. The static energy ΔE gives a second estimate, without vibrations or the orderings' entropy.

No new runs are needed for this. A static energy is that of the polymorph's lowest state, as it was relaxed for the ranking in r²SCAN+rVV10 without a U and with spins started parallel, with no spin–orbit coupling, and a volume is the mean over its states by their shares at 300 K. The free energies are those of the polymorphs' ranking, which adds the learned potential's harmonic vibrations and the orderings' entropy to DFT's energies. A relaxation settles a volume only roughly, so a ΔV within a chosen 0.5%, here 0.116 Å³/atom, is taken to leave the crossing unresolved.

| polymorph | volume (Å³/atom) | ΔV (Å³/atom) | ΔF at 300 K (meV/atom) | static ΔE (meV/atom) | crossing at 300 K (GPa) | static crossing (GPa) |
| --- | --- | --- | --- | --- | --- | --- |
| F2 | 23.240 | 0.000 | 0.00 | 0.00 | — | — |
| F1 | 22.986 | -0.254 | +0.36 | -1.87 | 0.23 | already lower |
| S399 | 23.635 | +0.395 | +1.63 | +2.90 | none | none |
| F3 | 23.252 | +0.012 | +4.28 | +2.42 | unresolved | unresolved |
| S647 | 23.726 | +0.486 | +4.71 | +8.39 | none | none |
| S186 | 23.134 | -0.106 | +5.32 | +3.21 | unresolved | unresolved |
| S2779 | 23.683 | +0.443 | +5.85 | +10.56 | none | none |
| S166 | 23.640 | +0.400 | +6.83 | +6.47 | none | none |
| S844 | 24.737 | +1.497 | +6.97 | +12.19 | none | none |
| S739 | 24.981 | +1.741 | +7.16 | +11.59 | none | none |
| S476 | 24.527 | +1.287 | +7.83 | +11.13 | none | none |
| S2437 | 23.173 | -0.067 | +8.44 | +9.70 | unresolved | unresolved |
| S356 | 22.942 | -0.298 | +9.67 | +8.25 | above 2.9 | above 2.9 |
| S369 | 24.328 | +1.088 | +10.28 | +9.29 | none | none |
| S1177 | 25.357 | +2.117 | +12.51 | +20.57 | none | none |
| S1978 | 25.778 | +2.538 | +13.84 | +22.19 | none | none |
| S1808 | 25.787 | +2.547 | +14.41 | +22.11 | none | none |
| S2029 | 24.686 | +1.446 | +19.48 | +27.95 | none | none |
| S2641 | 24.871 | +1.631 | +25.02 | +34.78 | none | none |

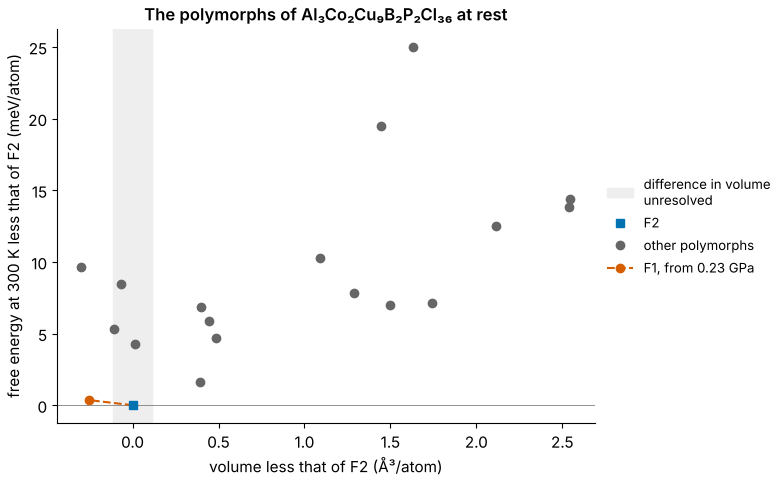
Each polymorph's free energy at 300 K against its static volume, both counted from those of F2. Pressure favours the points to the left. A dashed line leads to each polymorph that takes over, and its steepness is proportional to the pressure at which it does.

First order neglects that two polymorphs may compress differently, so it holds only at a pressure that is small beside the bulk modulus. That of F2 is 14.5 GPa, and the order is followed to a fifth of it, 2.9 GPa. At 300 K, F1 takes over from F2 at 0.36/(0.254 × 6.2415) = 0.23 GPa. Moving their difference in volume by 0.116 either way makes that 0.16 to 0.42 GPa, and each meV per atom of error in their free energies moves it by 0.63 GPa.

### How far to trust it

The thermal terms are the learned potential's and harmonic, which is poor for a polymorph with soft modes, and nothing here measures their error. The volumes are static ones at rest, so thermal expansion is left out. Only polymorphs that were calculated in DFT are compared, so a denser one that is high at rest would be missed, and so would decomposition into other compounds. The first-order comparison has no U, whose effect on that order wasn't calculated.
